# Phonon polaritons: Mn2NiHgO6, polymorph S2

The nominal charges in Mn2NiHgO6 are Mn +4, Ni +2, Hg +2 and O -2.

The modes are from r²SCAN+rVV10 with a Hubbard U of 5.79 eV on Mn and 5.65 eV on Ni, and the response to a field from HSE06, in our DFT code. The log of the vibrations tells of the spins and the U.

Light and a polar vibration of the same frequency mix into a phonon polariton. Its wave vector is k = 2πν√ε(ν), where ε(ν) is ε∞ plus each mode's S/(ν₀² − ν²). The strengths S follow from the Born charges and the modes, and are printed in the log of the infrared spectrum.

With ε∞ of 7.539, 7.539 and 6.616 along x, y and z, and without damping, these give the following. A dash marks a negative permittivity, at which no wave travels.

| cm⁻¹ | ε xx | ε yy | ε zz | k/2π along x, y, z's fields (cm⁻¹) |
| --- | --- | --- | --- | --- |
| 10.4 | 16.23 | 16.23 | 15.70 | 42 42 41 |
| 20.4 | 16.37 | 16.37 | 15.80 | 83 83 81 |
| 30.4 | 16.15 | 16.15 | 15.98 | 122 122 122 |
| 40.4 | 16.55 | 16.55 | 16.25 | 164 164 163 |
| 50.4 | 16.93 | 16.93 | 16.63 | 207 207 206 |
| 60.4 | 17.53 | 17.53 | 17.17 | 253 253 250 |
| 70.4 | 18.71 | 18.71 | 17.95 | 305 305 298 |
| 80.4 | 22.16 | 22.16 | 19.10 | 378 378 351 |
| 90.4 | -1033.09 | -1033.09 | 20.96 | – – 414 |
| 100.4 | 9.94 | 9.94 | 24.41 | 317 317 496 |
| 110.4 | 10.54 | 10.54 | 32.92 | 358 358 633 |
| 120.4 | 13.02 | 13.02 | 90.71 | 435 435 1147 |
| 130.4 | 13.95 | 13.95 | -26.88 | 487 487 – |
| 140.4 | 14.58 | 14.58 | -2.36 | 536 536 – |
| 150.4 | 15.15 | 15.15 | 3.91 | 585 585 297 |
| 160.4 | 15.76 | 15.76 | 6.96 | 637 637 423 |
| 170.4 | 16.56 | 16.56 | 8.95 | 693 693 510 |
| 180.4 | 17.91 | 17.91 | 10.55 | 764 764 586 |
| 190.4 | 21.57 | 21.57 | 12.11 | 884 884 662 |
| 200.4 | 1131.29 | 1131.29 | 13.96 | 6740 6740 749 |
| 210.4 | 8.24 | 8.24 | 16.76 | 604 604 861 |
| 220.4 | 11.89 | 11.89 | 22.88 | 760 760 1054 |
| 230.4 | 13.26 | 13.26 | 63.52 | 839 839 1836 |
| 240.4 | 14.08 | 14.08 | -13.09 | 902 902 – |
| 250.4 | 14.70 | 14.70 | 3.07 | 960 960 438 |
| 260.4 | 15.24 | 15.24 | 10.05 | 1017 1017 826 |
| 270.4 | 15.83 | 15.83 | 36.14 | 1076 1076 1626 |
| 280.4 | 15.04 | 15.04 | -6.27 | 1087 1087 – |
| 290.4 | 16.24 | 16.24 | 1.86 | 1170 1170 396 |
| 300.4 | 16.92 | 16.92 | 4.44 | 1236 1236 633 |
| 310.4 | 17.57 | 17.57 | 5.90 | 1301 1301 754 |
| 320.4 | 18.35 | 18.35 | 6.95 | 1373 1373 845 |
| 330.4 | 19.53 | 19.53 | 7.87 | 1460 1460 927 |
| 340.4 | 23.57 | 23.57 | 8.94 | 1653 1653 1018 |
| 350.4 | 16.20 | 16.20 | 11.78 | 1410 1410 1202 |
| 360.4 | 19.55 | 19.55 | 5.27 | 1593 1593 827 |
| 370.4 | 27.20 | 27.20 | 7.56 | 1932 1932 1019 |
| 380.4 | 19.82 | 19.82 | 8.76 | 1693 1693 1126 |
| 390.4 | 21.86 | 21.86 | 9.46 | 1825 1825 1201 |
| 400.4 | 23.60 | 23.60 | 10.07 | 1945 1945 1271 |
| 410.4 | 25.55 | 25.55 | 10.69 | 2074 2074 1342 |
| 420.4 | 27.95 | 27.95 | 11.35 | 2223 2223 1416 |
| 430.4 | 31.13 | 31.13 | 12.13 | 2401 2401 1499 |
| 440.4 | 35.75 | 35.75 | 13.13 | 2633 2633 1596 |
| 450.4 | 44.36 | 44.36 | 14.60 | 3000 3000 1721 |
| 460.4 | -46.60 | -46.60 | 17.45 | – – 1923 |
| 470.4 | 48.91 | 48.91 | 32.07 | 3290 3290 2664 |
| 480.4 | 78.18 | 78.18 | 2.68 | 4248 4248 786 |
| 490.4 | 174.69 | 174.69 | 10.96 | 6482 6482 1623 |
| 500.4 | -400.10 | -400.10 | 14.40 | – – 1899 |
| 510.4 | -73.65 | -73.65 | 17.87 | – – 2158 |
| 520.4 | -26.06 | -26.06 | 23.41 | – – 2518 |
| 530.4 | -59.95 | -59.95 | 40.73 | – – 3385 |
| 540.4 | -25.55 | -25.55 | -22.18 | – – – |
| 550.4 | -14.07 | -14.07 | 16.67 | – – 2247 |
| 560.4 | -3.28 | -3.28 | 46.62 | – – 3826 |
| 570.4 | 120.70 | 120.70 | -85.44 | 6267 6267 – |
| 580.4 | -18.45 | -18.45 | 70.01 | – – 4856 |
| 590.4 | 32.90 | 32.90 | -35.80 | 3386 3386 – |
| 600.4 | -12.99 | -12.99 | -16.54 | – – – |
| 610.4 | -8.75 | -8.75 | -9.98 | – – – |
| 620.4 | -6.47 | -6.47 | -6.47 | – – – |
| 630.4 | -4.87 | -4.87 | -4.24 | – – – |
| 640.4 | -3.65 | -3.65 | -2.68 | – – – |
| 650.4 | -2.65 | -2.65 | -1.52 | – – – |
| 660.4 | -1.83 | -1.83 | -0.62 | – – – |
| 670.4 | -1.12 | -1.12 | 0.10 | – – 210 |
| 680.4 | -0.52 | -0.52 | 0.69 | – – 565 |
| 690.4 | 0.01 | 0.01 | 1.18 | 83 83 751 |
| 700.4 | 0.48 | 0.48 | 1.60 | 487 487 887 |
| 710.4 | 0.90 | 0.90 | 1.97 | 674 674 996 |
| 720.4 | 1.28 | 1.28 | 2.28 | 813 813 1088 |
| 730.4 | 1.61 | 1.61 | 2.56 | 928 928 1168 |
| 740.4 | 1.92 | 1.92 | 2.80 | 1026 1026 1240 |
| 750.4 | 2.20 | 2.20 | 3.02 | 1113 1113 1305 |
| 760.4 | 2.45 | 2.45 | 3.22 | 1191 1191 1364 |
| 770.4 | 2.69 | 2.69 | 3.40 | 1263 1263 1420 |
| 780.4 | 2.90 | 2.90 | 3.56 | 1330 1330 1472 |
| 790.4 | 3.10 | 3.10 | 3.71 | 1393 1393 1522 |
| 800.4 | 3.29 | 3.29 | 3.84 | 1452 1452 1569 |
| 810.4 | 3.46 | 3.46 | 3.97 | 1508 1508 1614 |
| 820.4 | 3.62 | 3.62 | 4.08 | 1562 1562 1657 |
| 830.4 | 3.77 | 3.77 | 4.19 | 1613 1613 1699 |
| 840.4 | 3.91 | 3.91 | 4.29 | 1663 1663 1740 |
| 850.4 | 4.05 | 4.05 | 4.38 | 1711 1711 1779 |
| 860.4 | 4.17 | 4.17 | 4.46 | 1757 1757 1818 |

Where some of the whole tensor's principal values are negative and others positive the crystal is hyperbolic, and guides light on cones. These are the ranges over which the number of negative values stays the same, leaving out those narrower than 3 cm⁻¹:

| From (cm⁻¹) | To (cm⁻¹) | Signs |
| --- | --- | --- |
| 90 | 94 | two negative |
| 124 | 143 | one principal value negative |
| 201 | 205 | two negative |
| 234 | 247 | one principal value negative |
| 273 | 282 | one principal value negative |
| 282 | 286 | one principal value negative |
| 474 | 479 | one principal value negative |
| 498 | 515 | two negative |
| 515 | 523 | two negative |
| 527 | 537 | two negative |
| 537 | 544 | all three negative |
| 544 | 562 | two negative |
| 568 | 571 | one principal value negative |
| 571 | 576 | all three negative |
| 576 | 583 | two negative |
| 583 | 589 | all three negative |
| 591 | 669 | all three negative |
| 669 | 690 | two negative |

A flat face binds a surface polariton near where ε rises through −1, and a small sphere resonates where it rises through −2. Taking each axis as if it were isotropic, and leaving out crossings that lie within 1 cm⁻¹ of a mode with strength along that axis:

| Axis | ε = −1 (cm⁻¹) | ε = −2 (cm⁻¹) |
| --- | --- | --- |
| x | 94, 205, 523, 562, 588, 672 | 94, 204, 523, 561, 588, 658 |
| y | 94, 205, 523, 562, 588, 672 | 94, 204, 523, 561, 588, 658 |
| z | 142, 246, 285, 357, 479, 543, 576, 656 | 141, 245, 284, 357, 479, 543, 576, 646 |

With a break of under 0.5 cm⁻¹ taken as none, the widest band in which ε is under −1 is 591.2–672.3 cm⁻¹ along x, 591.2–672.3 cm⁻¹ along y and 582.7–655.9 cm⁻¹ along z. Such a band can end within 1 cm⁻¹ of a mode, and so at a crossing that the table leaves out.

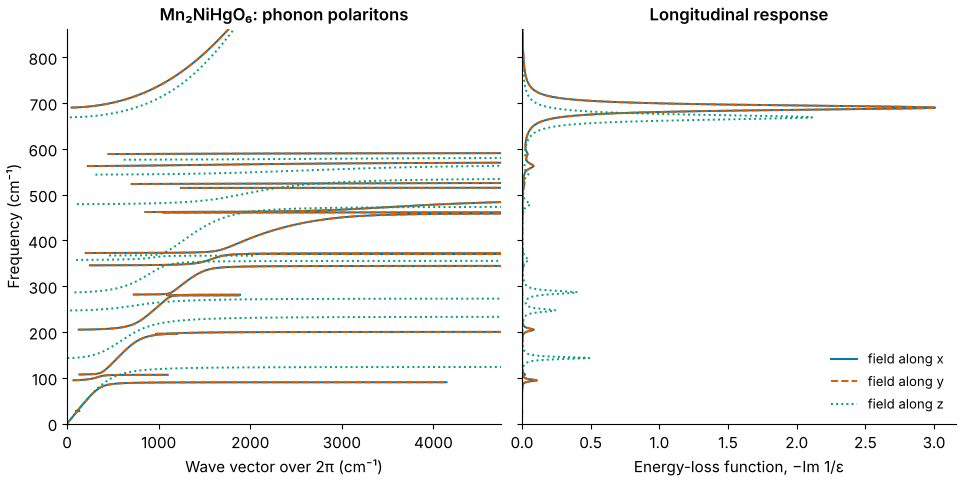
Left: the dispersion of light in polymorph S2 of Mn2NiHgO6, without damping, for a field along each Cartesian axis. No wave travels where a curve is missing. Right: the energy-loss function with the assumed widths, which peaks at the longitudinal frequencies.

The widest ranges over which it is hyperbolic without a break, on a grid with steps of 0.14 cm⁻¹, are 669–690, 124–143 and 544–562 cm⁻¹.



Further known sources of error: an incomplete relaxation; a numerical error that none of the above covers.
